# The statistical mechanics of Si3SnHgSe9

The nominal charges in Si3SnHgSe9 are Si +4, Sn +4, Hg +2 and Se -2. This works out the orderings within each of its polymorphs, which polymorph is lowest at each temperature, and whether it would split into other compounds. These energies come from a learned interatomic potential, not from DFT, and are for static structures at zero pressure. Heights are in meV per atom above the lowest state that the search found. A structure is given by its space group, its conventional cell in Å and degrees, and one atom of each site, with its Wyckoff position and fractional coordinates. Wave vectors and meshes refer to the primitive cell that was calculated, which isn't always the one printed. An atom's neighbours are those within 1.2 times the distance of its nearest, with each distance scaled by the two atoms' covalent radii, and any within the sum of those radii.

## Exchanges

The energy in eV to exchange two atoms and relax, from the cheapest to the dearest exchange tried:
In S1, in a cell of 56 atoms: Si with Sn, 0.16 to 0.36; Si with Hg, 1.94 to 3.29; Sn with Hg, 1.10 to 1.90.
In S9, in a cell of 56 atoms: Si with Sn, 0.11 to 0.42; Si with Hg, 0.89 to 3.40; Sn with Hg, 0.50 to 1.96.
In S15, in a cell of 28 atoms: Si with Sn, 0.06 to 0.41; Si with Hg, 0.54 to 2.54; Sn with Hg, 1.39 to 2.04.
In S17, in a cell of 56 atoms: Si with Sn, 0.13 to 0.41; Si with Hg, 0.83 to 2.96; Sn with Hg, 0.42 to 2.03.
In S32, in a cell of 56 atoms: Si with Sn, 0.11 to 0.44; Si with Hg, 0.85 to 3.04; Sn with Hg, 0.52 to 1.71.
In S41, in a cell of 56 atoms: Si with Sn, 0.12 to 0.28; Si with Hg, 1.10 to 3.21; Sn with Hg, 1.35 to 2.82.

## Framework F1

Framework F1 was taken from state S1. In its cell of 56 atoms, Si and Sn share sites, which gives 1820 arrangements. With the shared sites taken as alike it has space group P-1, and 4 symmetry operations map the cell on itself. Symmetry leaves 476 distinct ones, and all were relaxed.

At 300 K, kT = 0.02585 eV. For F1, the 10 largest terms g exp(−ΔE/kT), with ΔE in eV for the cell of 56 atoms above its lowest ordering, and g the number of arrangements that an ordering stands for:
1 × exp(−0.0000/0.02585) = 1
4 × exp(−0.1615/0.02585) = 0.007743
4 × exp(−0.2409/0.02585) = 0.0003596
4 × exp(−0.2755/0.02585) = 9.429e-05
4 × exp(−0.2782/0.02585) = 8.498e-05
4 × exp(−0.2849/0.02585) = 6.539e-05
4 × exp(−0.2912/0.02585) = 5.13e-05
4 × exp(−0.2982/0.02585) = 3.913e-05
4 × exp(−0.3077/0.02585) = 2.708e-05
4 × exp(−0.3118/0.02585) = 2.317e-05
The other 466 orderings add 5.102e-05.
Z = 1.009, so F = −kT ln Z = -0.0002 eV for the cell, or 0.00 meV/atom. The mean ΔE is 0.0015 eV, so S = ln Z + ⟨ΔE⟩/kT = 0.009 + 0.056 = 0.065 k for the cell, against ln 1820 = 7.507 k for a random arrangement.

The lowest ordering of F1:
P-1; a 7.345, b 7.752, c 15.447, α 91.9, β 99.8, γ 118.1
Si 2i 0.167 0.336 0.560
Si 2i 0.085 0.793 0.852
Si 2i 0.953 0.510 0.644
Sn 2i 0.293 0.198 0.778
Hg 2i 0.253 0.508 0.993
Se 2i 0.898 0.473 0.784
Se 2i 0.208 0.321 0.418
Se 2i 0.126 0.782 0.000
Se 2i 0.701 0.359 0.364
Se 2i 0.519 0.468 0.127
Se 2i 0.075 0.027 0.197
Se 2i 0.662 0.824 0.380
Se 2i 0.418 0.956 0.827
Se 2i 0.827 0.196 0.579
Si has 4 Se at 2.26–2.29 Å; Sn has 4 Se at 2.53–2.54 Å; Hg has 4 Se at 2.66–2.73 Å.
Volume 27.07 Å³/atom. Energy 0.0 meV/atom.

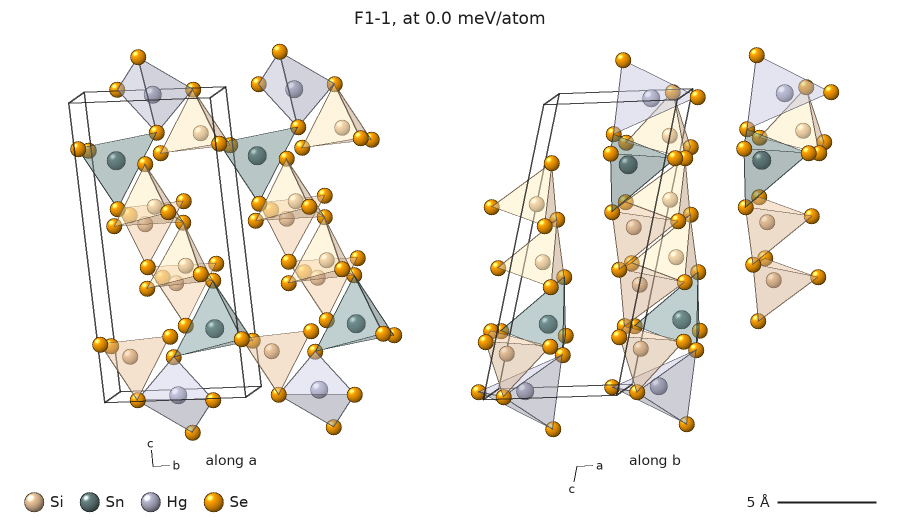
F1-1, at 0.0 meV/atom, seen along a (left) and along b (right), with its conventional cell outlined. Polyhedra are drawn round Si, Sn and Hg.

The special quasirandom structure of F1, relaxed:
P1; a 7.646, b 13.267, c 16.013, α 77.1, β 76.3, γ 85.4
Si 0.034 0.200 0.425
Si 0.666 0.385 0.147
Si 0.328 0.617 0.856
Si 0.274 0.847 0.352
Si 0.736 0.146 0.635
Si 0.353 0.249 0.212
Si 0.522 0.699 0.432
Si 0.155 0.880 0.148
Si 0.778 0.349 0.353
Si 0.222 0.651 0.645
Si 0.842 0.745 0.219
Si 0.157 0.258 0.793
Sn 0.958 0.807 0.559
Sn 0.656 0.761 0.789
Sn 0.465 0.308 0.566
Sn 0.841 0.108 0.857
Hg 0.122 0.371 0.011
Hg 0.885 0.630 0.001
Hg 0.601 0.864 0.020
Hg 0.375 0.128 0.995
Se 0.351 0.940 0.212
Se 0.658 0.042 0.771
Se 0.021 0.101 0.564
Se 0.264 0.939 0.003
Se 0.993 0.907 0.404
Se 0.704 0.051 0.018
Se 0.188 0.824 0.644
Se 0.849 0.803 0.885
Se 0.812 0.176 0.360
Se 0.165 0.206 0.134
Se 0.174 0.084 0.796
Se 0.653 0.861 0.634
Se 0.652 0.210 0.165
Se 0.312 0.152 0.353
Se 0.493 0.875 0.418
Se 0.508 0.115 0.576
Se 0.860 0.920 0.202
Se 0.321 0.792 0.843
Se 0.857 0.443 0.214
Se 0.146 0.557 0.786
Se 0.506 0.605 0.572
Se 0.778 0.445 0.002
Se 0.498 0.409 0.410
Se 0.226 0.558 0.002
Se 0.714 0.316 0.643
Se 0.346 0.297 0.873
Se 0.304 0.673 0.365
Se 0.658 0.699 0.140
Se 0.620 0.569 0.803
Se 0.170 0.358 0.655
Se 0.140 0.705 0.171
Se 0.801 0.651 0.362
Se 0.004 0.374 0.416
Se 0.998 0.611 0.586
Se 0.369 0.424 0.199
Se 0.863 0.300 0.845
Si has 4 Se at 2.26–2.31 Å; Sn has 4 Se at 2.49–2.54 Å; Hg has 4 Se at 2.64–2.77 Å.
Volume 27.46 Å³/atom. Energy +17.7 meV/atom.

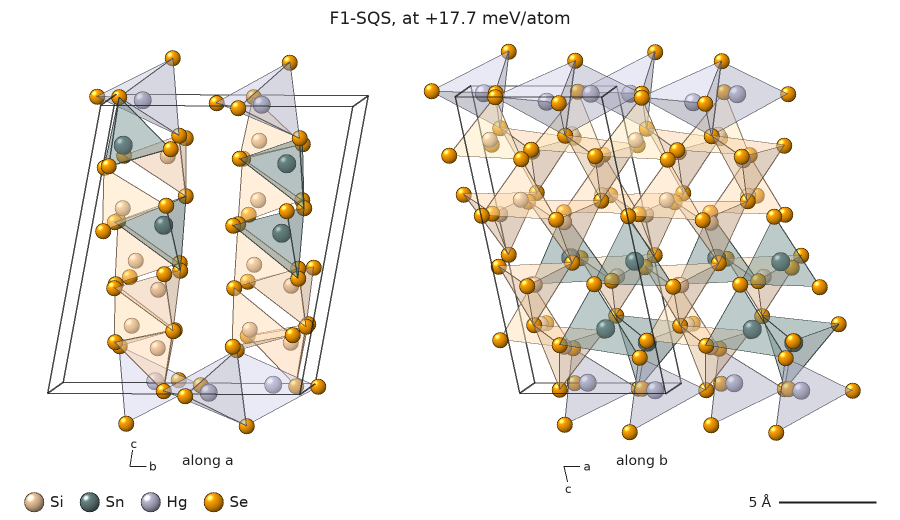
F1-SQS, at +17.7 meV/atom, seen along a (left) and along b (right), with its conventional cell outlined. Polyhedra are drawn round Si, Sn and Hg.

## Framework F2

Framework F2 was taken from state S9. In its cell of 56 atoms, Si and Sn share sites, which gives 1820 arrangements. With the shared sites taken as alike it has space group P1, and 2 symmetry operations map the cell on itself. Symmetry leaves 924 distinct ones, and all were relaxed.

At 300 K, kT = 0.02585 eV. For F2, the 10 largest terms g exp(−ΔE/kT), with ΔE in eV for the cell of 56 atoms above its lowest ordering, and g the number of arrangements that an ordering stands for:
1 × exp(−0.0000/0.02585) = 1
2 × exp(−0.1132/0.02585) = 0.02505
2 × exp(−0.1215/0.02585) = 0.01822
1 × exp(−0.1047/0.02585) = 0.01741
2 × exp(−0.1331/0.02585) = 0.01164
2 × exp(−0.1350/0.02585) = 0.01081
1 × exp(−0.1354/0.02585) = 0.005312
2 × exp(−0.2131/0.02585) = 0.0005266
2 × exp(−0.2156/0.02585) = 0.0004776
2 × exp(−0.2496/0.02585) = 0.000128
The other 914 orderings add 0.001041.
Z = 1.091, so F = −kT ln Z = -0.0022 eV for the cell, or -0.04 meV/atom. The mean ΔE is 0.0102 eV, so S = ln Z + ⟨ΔE⟩/kT = 0.087 + 0.395 = 0.482 k for the cell, against ln 1820 = 7.507 k for a random arrangement.

The lowest ordering of F2:
P1; a 6.620, b 6.661, c 19.459, α 86.1, β 80.3, γ 60.3
Si 0.824 0.510 0.065
Si 0.479 0.177 0.406
Si 0.890 0.159 0.308
Si 0.089 0.491 0.555
Si 0.247 0.167 0.968
Si 0.620 0.165 0.816
Sn 0.289 0.834 0.818
Sn 0.420 0.827 0.552
Hg 0.584 0.782 0.244
Hg 0.146 0.801 0.132
Se 0.540 0.425 0.101
Se 0.747 0.853 0.109
Se 0.177 0.198 0.089
Se 0.804 0.176 0.429
Se 0.047 0.814 0.604
Se 0.133 0.508 0.437
Se 0.539 0.199 0.286
Se 0.977 0.420 0.258
Se 0.179 0.801 0.270
Se 0.472 0.840 0.421
Se 0.754 0.481 0.602
Se 0.395 0.188 0.599
Se 0.596 0.162 0.933
Se 0.253 0.832 0.949
Se 0.929 0.501 0.945
Se 0.656 0.852 0.763
Se 0.315 0.472 0.772
Se 0.952 0.182 0.770
Si has 4 Se at 2.21–2.33 Å; Sn has 4 Se at 2.52–2.55 Å; Hg has 4 Se at 2.56–2.81 Å.
Volume 26.24 Å³/atom. Energy +4.2 meV/atom.

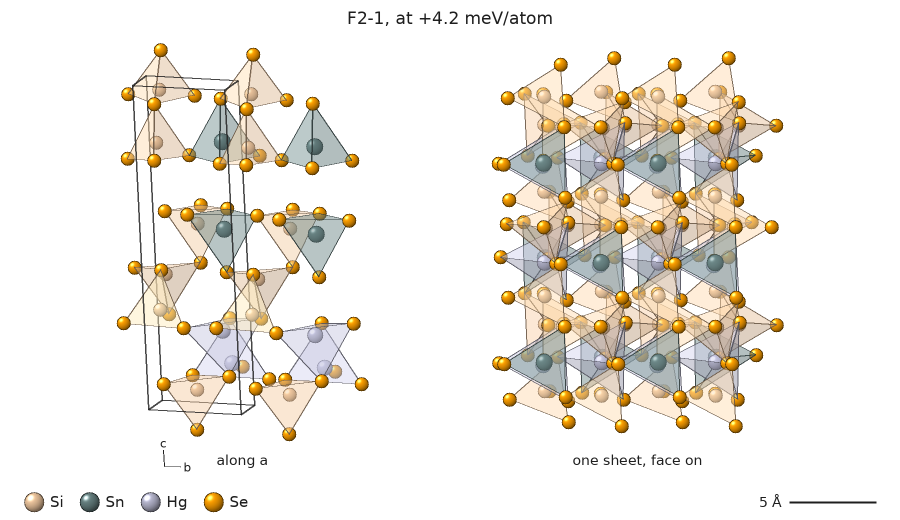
F2-1, at +4.2 meV/atom, seen along a (left) and as one sheet, face on (right), with its conventional cell outlined. Polyhedra are drawn round Si, Sn and Hg.

The special quasirandom structure of F2, relaxed:
P1; a 6.649, b 11.533, c 19.521, α 97.9, β 94.7, γ 90.6
Si 0.918 0.412 0.937
Si 0.601 0.452 0.694
Si 0.288 0.127 0.037
Si 0.494 0.306 0.183
Si 0.997 0.147 0.180
Si 0.044 0.211 0.447
Si 0.915 0.741 0.590
Si 0.093 0.949 0.689
Si 0.043 0.539 0.449
Si 0.789 0.625 0.031
Si 0.972 0.819 0.180
Si 0.546 0.693 0.446
Sn 0.409 0.233 0.590
Sn 0.552 0.026 0.445
Sn 0.425 0.904 0.938
Sn 0.479 0.647 0.181
Hg 0.066 0.297 0.754
Hg 0.865 0.081 0.868
Hg 0.558 0.795 0.754
Hg 0.376 0.564 0.869
Se 0.686 0.272 0.902
Se 0.216 0.370 0.892
Se 0.270 0.100 0.917
Se 0.585 0.419 0.574
Se 0.886 0.043 0.391
Se 0.578 0.040 0.574
Se 0.466 0.281 0.723
Se 0.909 0.495 0.744
Se 0.884 0.095 0.728
Se 0.032 0.232 0.564
Se 0.889 0.363 0.400
Se 0.365 0.207 0.412
Se 0.460 0.301 0.066
Se 0.958 0.134 0.063
Se 0.967 0.467 0.056
Se 0.196 0.303 0.235
Se 0.688 0.164 0.226
Se 0.653 0.477 0.232
Se 0.174 0.748 0.895
Se 0.754 0.872 0.884
Se 0.778 0.587 0.911
Se 0.075 0.904 0.569
Se 0.349 0.530 0.401
Se 0.080 0.569 0.566
Se 0.954 0.774 0.710
Se 0.397 0.993 0.742
Se 0.385 0.593 0.731
Se 0.574 0.729 0.564
Se 0.381 0.832 0.392
Se 0.855 0.679 0.401
Se 0.954 0.801 0.062
Se 0.456 0.628 0.050
Se 0.462 0.972 0.068
Se 0.682 0.831 0.234
Se 0.130 0.668 0.225
Se 0.148 0.990 0.223
Si has 4 Se at 2.21–2.33 Å; Sn has 4 Se at 2.45–2.57 Å; Hg has 4 Se at 2.55–2.84 Å.
Volume 26.38 Å³/atom. Energy +17.7 meV/atom.

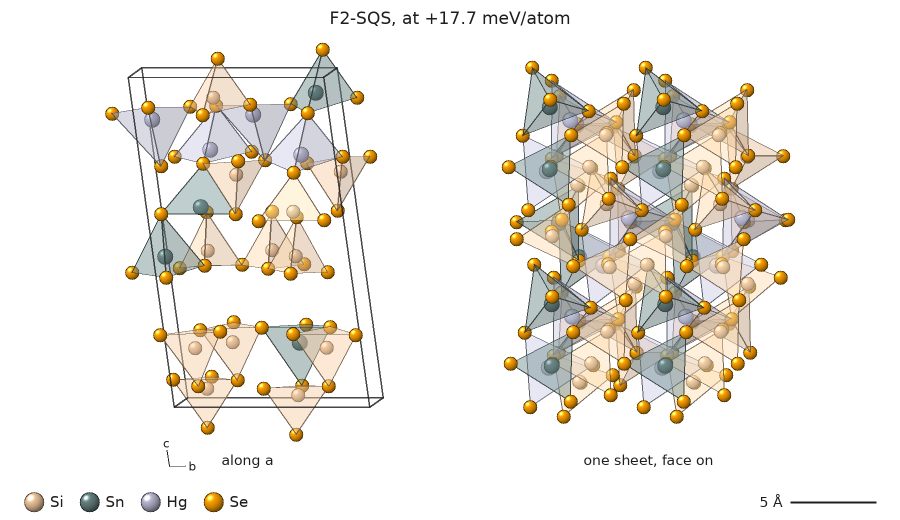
F2-SQS, at +17.7 meV/atom, seen along a (left) and as one sheet, face on (right), with its conventional cell outlined. Polyhedra are drawn round Si, Sn and Hg.

## Framework F3

Framework F3 was taken from state S41. In its cell of 56 atoms, Si and Sn share sites, which gives 1820 arrangements. With the shared sites taken as alike it has space group P-1, and 4 symmetry operations map the cell on itself. Symmetry leaves 476 distinct ones, and all were relaxed.

At 300 K, kT = 0.02585 eV. For F3, the 10 largest terms g exp(−ΔE/kT), with ΔE in eV for the cell of 56 atoms above its lowest ordering, and g the number of arrangements that an ordering stands for:
1 × exp(−0.0000/0.02585) = 1
4 × exp(−0.1161/0.02585) = 0.04486
4 × exp(−0.1526/0.02585) = 0.01093
2 × exp(−0.1398/0.02585) = 0.008953
4 × exp(−0.1704/0.02585) = 0.005487
1 × exp(−0.1393/0.02585) = 0.004574
2 × exp(−0.1653/0.02585) = 0.003341
4 × exp(−0.1899/0.02585) = 0.002582
4 × exp(−0.2060/0.02585) = 0.001387
2 × exp(−0.1918/0.02585) = 0.001199
The other 466 orderings add 0.005846.
Z = 1.089, so F = −kT ln Z = -0.0022 eV for the cell, or -0.04 meV/atom. The mean ΔE is 0.0117 eV, so S = ln Z + ⟨ΔE⟩/kT = 0.085 + 0.452 = 0.537 k for the cell, against ln 1820 = 7.507 k for a random arrangement.

The lowest ordering of F3:
P-1; a 6.546, b 8.111, c 14.929, α 79.4, β 86.2, γ 79.2
Si 2i 0.378 0.308 0.431
Si 2i 0.823 0.770 0.149
Si 2i 0.699 0.514 0.360
Sn 2i 0.644 0.337 0.957
Hg 2i 0.605 0.040 0.296
Se 2i 0.898 0.498 0.231
Se 2i 0.186 0.300 0.566
Se 2i 0.973 0.752 0.009
Se 2i 0.649 0.429 0.660
Se 2i 0.543 0.651 0.889
Se 2i 0.066 0.028 0.791
Se 2i 0.741 0.889 0.628
Se 2i 0.475 0.871 0.129
Se 2i 0.733 0.245 0.444
Si has 4 Se at 2.25–2.30 Å; Sn has 4 Se at 2.53–2.55 Å; Hg has 2 Se at 2.47–2.48 Å.
Volume 27.31 Å³/atom. Energy +5.8 meV/atom.

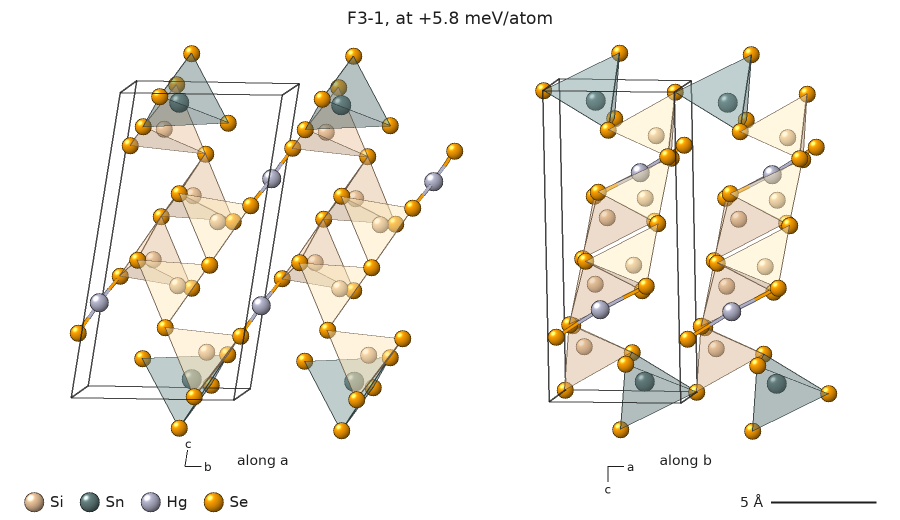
F3-1, at +5.8 meV/atom, seen along a (left) and along b (right), with its conventional cell outlined. Polyhedra are drawn round Si and Sn.

The special quasirandom structure of F3, relaxed:
P1; a 9.346, b 11.203, c 15.986, α 74.8, β 73.3, γ 77.9
Si 0.184 0.557 0.563
Si 0.033 0.855 0.868
Si 0.332 0.974 0.045
Si 0.424 0.716 0.358
Si 0.166 0.522 0.955
Si 0.682 0.057 0.569
Si 0.536 0.374 0.848
Si 0.814 0.442 0.431
Si 0.968 0.137 0.146
Si 0.582 0.285 0.641
Si 0.855 0.464 0.030
Si 0.912 0.213 0.361
Sn 0.307 0.961 0.433
Sn 0.473 0.633 0.138
Sn 0.065 0.791 0.653
Sn 0.667 0.034 0.965
Hg 0.864 0.466 0.696
Hg 0.634 0.056 0.290
Hg 0.369 0.954 0.715
Hg 0.134 0.529 0.293
Se 0.877 0.805 0.800
Se 0.612 0.690 0.234
Se 0.346 0.526 0.430
Se 0.884 0.872 0.006
Se 0.145 0.004 0.580
Se 0.661 0.607 0.992
Se 0.222 0.862 0.332
Se 0.475 0.040 0.114
Se 0.287 0.621 0.655
Se 0.017 0.448 0.894
Se 0.368 0.432 0.203
Se 0.392 0.168 0.360
Se 0.245 0.710 0.880
Se 0.114 0.365 0.623
Se 0.972 0.703 0.551
Se 0.535 0.791 0.439
Se 0.124 0.038 0.805
Se 0.239 0.792 0.117
Se 0.408 0.306 0.771
Se 0.092 0.191 0.233
Se 0.841 0.022 0.436
Se 0.374 0.387 0.983
Se 0.654 0.476 0.564
Se 0.135 0.123 0.013
Se 0.717 0.366 0.342
Se 0.009 0.530 0.092
Se 0.778 0.133 0.659
Se 0.488 0.952 0.909
Se 0.874 0.956 0.208
Se 0.889 0.631 0.371
Se 0.750 0.242 0.874
Se 0.617 0.864 0.631
Se 0.474 0.205 0.560
Se 0.019 0.290 0.443
Se 0.620 0.559 0.782
Se 0.766 0.282 0.113
Si has 4 Se at 2.25–2.31 Å; Sn has 4 Se at 2.50–2.56 Å; Hg has 2 Se at 2.45–2.48 Å.
Volume 27.34 Å³/atom. Energy +15.0 meV/atom.

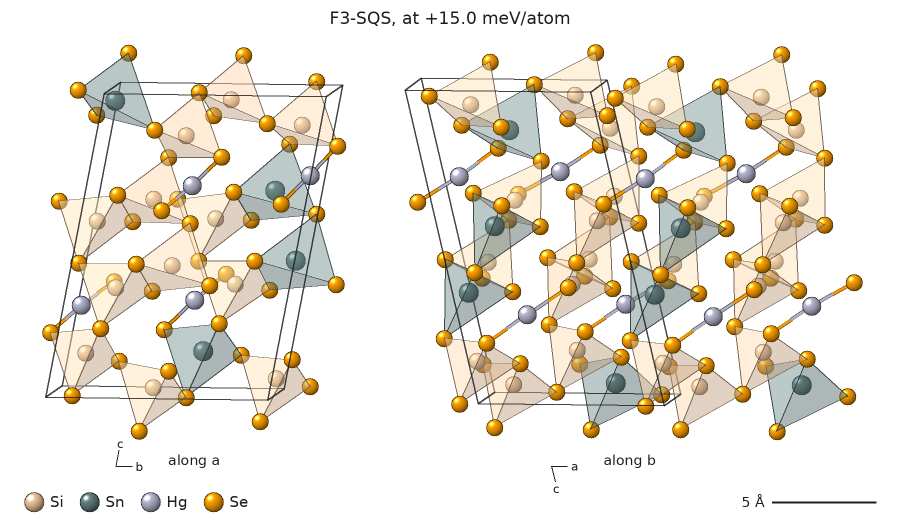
F3-SQS, at +15.0 meV/atom, seen along a (left) and along b (right), with its conventional cell outlined. Polyhedra are drawn round Si and Sn.

## Competing phases

50 phases of these elements were relaxed in the same potential. They are known or predicted structures, some with an element swapped. The lowest mixture of them with the composition Si3SnHgSe9, by shares of the atoms, with formation energies in eV per atom:
0.2143 of SnSe2 (P-3m1), -0.4451
0.5357 of SiSe2 (P21/c), -0.5274
0.2500 of SiHg2Se4 (I-4), -0.4083
The mixture's formation energy is -0.4800 and that of the lowest state of Si3SnHgSe9 is -0.4503 eV per atom, so the crystal lies 29.7 meV/atom above the mixture at 0 K, without zero-point energy. At 0 K in this potential, Si3SnHgSe9 is unstable against decomposition into SnSe2, SiSe2 and SiHg2Se4. A competing phase that the list lacks would raise that height.

Other phases, with the space group that each started in, its formation energy in eV per atom and its height in meV per atom above that mixture's plane, which isn't unique, as the mixture has fewer phases than elements:
SnSe (Pnma) -0.512, 0
SnSe2 (P63mc) -0.444, +1
SnSe2 (Fd-3m) -0.443, +2
SnSe (Cmcm) -0.505, +7
Sn2Se3 (Pnma) -0.465, +7
SnHg2Se4 (I-4) -0.365, +8
SiSe2 (Ibam) -0.516, +12
SiSn2Se4 (P21/c) -0.506, +13
SiHg4Se6 (Cc) -0.359, +17
SiSe2 (I4/mcm) -0.502, +26
Sn5Se7 (C2/m) -0.443, +36
HgSe (P3221) -0.281, +38
Sn3Hg2Se8 (C2/m) -0.368, +38
HgSe (F-43m) -0.280, +39
HgSe (P63mc) -0.279, +40
SnSe (Fm-3m) -0.470, +42
Sn4HgSe8 (R-3m) -0.377, +59
Sn3Se4 (R-3m) -0.425, +59
Sn5Se6 (C2/m) -0.432, +62
Sn5HgSe6 (C2/m) -0.412, +68
SnHg4Se6 (Cc) -0.280, +74
SnHgSe (C2/m) -0.292, +158
Hg2Se (C2/c) -0.144, +178
SnHg2Se (P21/m) -0.219, +201
Hg2Se (Pnma) -0.104, +218
Hg5Se (C2/m) -0.040, +284
Se (P3221) 0.000, +311
Se (P3121) 0.000, +311
Hg (P-1) 0.000, +327
Se (P21/c) 0.020, +331
Hg (I4/mmm) 0.004, +331
Hg (P6/mmm) 0.006, +333
Hg (R-3m) 0.011, +338
SnHg15 (P-6m2) 0.019, +370
SnHg12 (Im-3) 0.015, +372
SnHg7 (Fm-3m) 0.019, +394
SnHg (P6/mmm) 0.026, +546
Sn (Fd-3m) 0.000, +713
Sn (I41/amd) 0.037, +750
Sn (Pm-3n) 0.063, +776
Sn (I4/mmm) 0.085, +798
Si (Fd-3m) 0.000, +960
Si (P63/mmc) 0.014, +974
Si (P63/mmc) 0.103, +1063

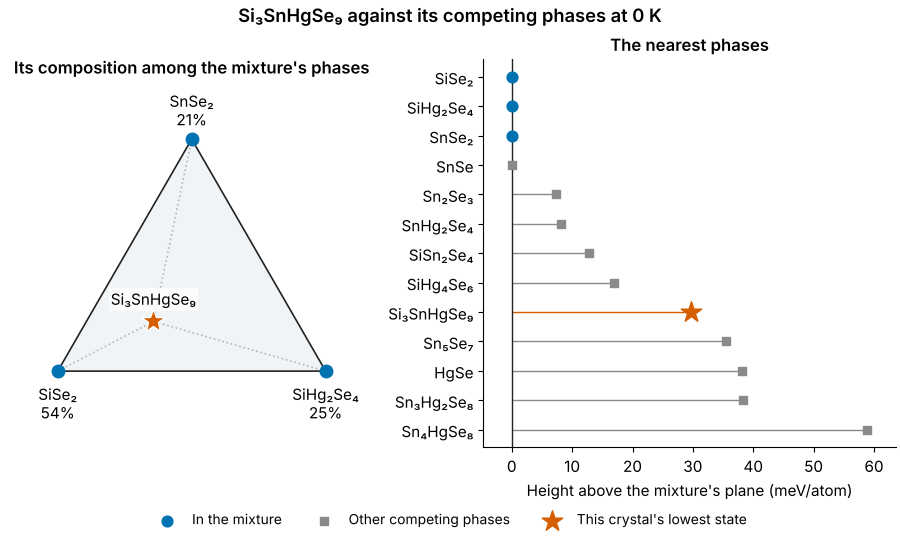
At 0 K the lowest state of Si3SnHgSe9 lies 29.7 meV/atom above the lowest mixture of the competing phases that were tried, which by shares of the atoms is 54% SiSe2, 25% SiHg2Se4 and 21% SnSe2. On the right, the lowest form of each nearby phase is set against a plane through the mixture's energies. With fewer phases than elements that plane isn't unique, so the other phases' heights depend on its choice.

## The polymorphs against temperature

A polymorph is one ordered structure, or one framework with all its orderings, and states of nearly the same structure count as one. Its free energy is its static energy, with the free energy of its own orderings if it has any, plus harmonic vibrations, which for a framework are interpolated between those of up to three orderings. The symmetry copies of a framework's lowest ordering don't count as entropy in it, though some may remain where its symmetry wasn't found. Polymorphs don't mix: at each temperature the crystal takes the one of lowest free energy. The harmonic estimate flatters floppy frameworks, above all when hot, and knows nothing of melting. Orderings are worked out for only a few frameworks at most, so any other polymorph has no entropy of mixing, and its free energy is an upper bound.

In this potential, at 100, 200, 300 and 450 K Si3SnHgSe9 is unstable, and would split into SiHg2Se4, SiSe2 and SnSe2; at 600, 750 and 900 K it is unstable, and would split into SiSe2, SnHg2Se4 and SnSe2. The products are the lowest mixture of the competing phases at each temperature, as ordered harmonic solids or ideal gases at 1 bar. There are no liquids, so a temperature at which a gas appears is rough. They form no solid solutions, which flatters a hot crystal. Nothing here says how fast it would split. Among the products at 0 K, SiSe2 and SiHg2Se4 came from a known structure with an element swapped.

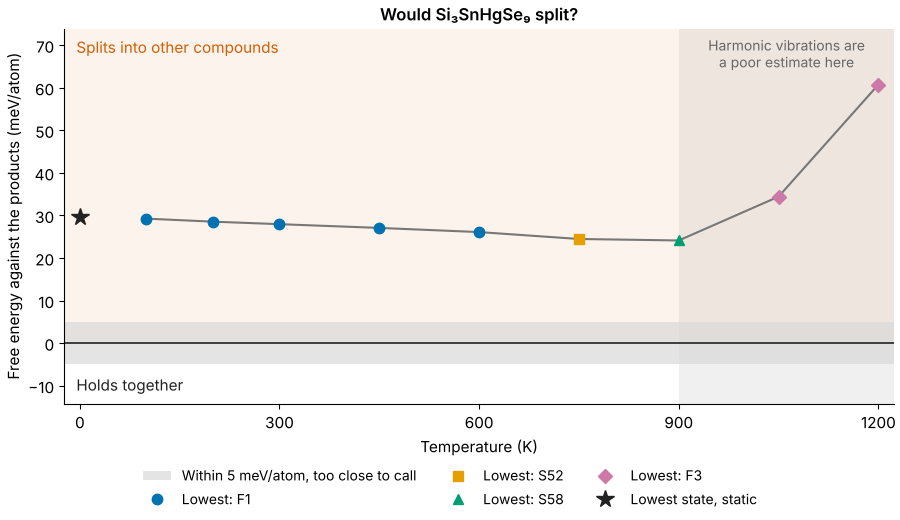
The free energy of the lowest polymorph against the lowest products at each temperature, in the learned potential with harmonic vibrations on both sides. It lies at +27.9 meV/atom at 300 K and +24.1 at 900 K. The products are SiHg2Se4, SiSe2 and SnSe2 at 300 K, and SiSe2, SnHg2Se4 and SnSe2 at 900 K. By 1200 K they are SiSe2, SnSe, Hg gas and Se2 gas. They form no solid solutions, and nothing is allowed to melt.
